# Band edges against the vacuum: CrGaS3O12, polymorph F1

The nominal charges in CrGaS3O12 are Cr +3, Ga +3, S +6 and O -2.

## Set-up

The slabs are cut from F1-1, the ordering of polymorph F1 that stands for the most weight at 300 K, 51%. Some spins start up and the others down, as in the lowest order that fits the crystal's cell. No other order or filling of the orbitals was tried in the slabs. U is 2.3 eV on Cr, as calculated for this crystal. The crystal's cell and atoms were relaxed without U, and are kept. The slabs are those of the surface energies, with the same indices.

A crystal's levels have no zero of their own, so a slab ties them to the vacuum. A thin slab's own levels are moved by its faces and by confinement, so the crystal's edges are carried into it instead, by the potential at the cores of the atoms in its middle. The ionisation energy runs from the valence top to the vacuum, and the electron affinity from the conduction bottom. Both depend on the face, through its dipole.

## The crystal

In r²SCAN+rVV10+U on a 3×3×3 mesh, VASP printed the potential at each atom's core, and the levels at the k-points of the two edges:

```
 average (electrostatic) potential at core
       1-121.2008       2-121.2010       3-121.2009       4-121.1211       5-121.1211
       6-121.1213       7-121.1185       8-121.1188       9-121.1186      10-121.1747
      11-121.1749      12-121.1747      13-121.1185      14-121.1188      15-121.1186
      16-121.1749      17-121.1747      18-121.1747      19-121.2010      20-121.2009
      21-121.2008      22-121.1211      23-121.1211      24-121.1214      25-145.6685
      26-145.6688      27-145.6684      28-145.6688      29-145.6684      30-145.6685
      31-100.7179      32-100.7179      33-117.6232      34-117.6232

 spin component 1
 k-point     4 :       0.3333    0.3333    0.0000
  band No.  band energies     occupation 
    115       1.6735      1.00000
    116       1.7056      1.00000
    117       1.8403      1.00000
    118       6.2108      0.00000
    119       6.2649      0.00000
    120       7.0971      0.00000

 spin component 1
 k-point     2 :       0.3333    0.0000    0.0000
  band No.  band energies     occupation 
    115       1.6559      1.00000
    116       1.7295      1.00000
    117       1.8273      1.00000
    118       6.2089      0.00000
    119       6.2794      0.00000
    120       7.0929      0.00000
```

The highest filled level is 1.840 eV and the lowest empty one 6.209, on the crystal's own zero. The gap on this mesh is 4.369 eV.

## The (012) face

The slab has 68 atoms in 2 repeats of the crystal, and as cut is 11.9 Å thick. No thicker one was run in DFT.

This is VASP's electrostatic energy of an electron, averaged over planes, on the slab's own zero. Each pair is a height above the slab's middle in Å and the energy in eV.

```
−12.59 4.917; −12.09 4.917; −11.59 4.917; −11.09 4.917; −10.59 4.916; −10.09 4.916; −9.59 4.916; −9.09 4.916; −8.59 4.916; −8.09 4.915; −7.59 4.908; −7.09 4.859; −6.59 4.504; −6.09 2.245; −5.59 1.103; −5.09 −3.456; −4.59 −7.760; −4.09 −10.096; −3.59 −8.312; −3.09 −5.042; −2.59 −5.551; −2.09 −9.823; −1.59 −10.204; −1.09 −7.021; −0.59 −1.046; −0.09 −1.795; 0.41 −0.636; 0.91 −4.864; 1.41 −9.568; 1.91 −10.327; 2.41 −6.907; 2.91 −4.828; 3.41 −6.493; 3.91 −10.423; 4.41 −8.630; 4.91 −5.659; 5.41 0.477; 5.91 1.447; 6.41 3.996; 6.91 4.800; 7.41 4.902; 7.91 4.916; 8.41 4.918; 8.91 4.918; 9.41 4.918; 9.91 4.918; 10.41 4.918; 10.91 4.918; 11.41 4.919; 11.91 4.919; 12.41 4.919
```

The vacuum level, read 1.5 Å from the cell's edge, is 4.918 eV. It changes by 0.002 eV over the next 0.7 Å inward.

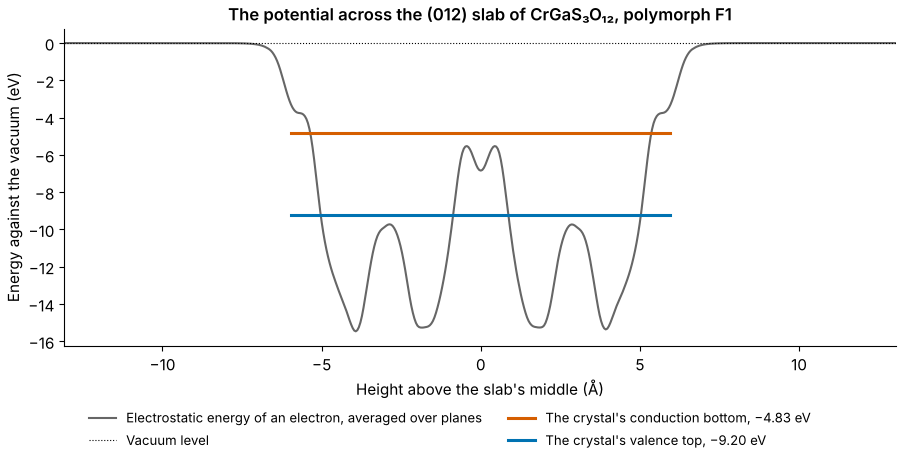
The potential across the (012) slab in r²SCAN+rVV10+U, with the crystal's band edges placed on it.

VASP printed the potential at each atom's core, and the levels at the k-points of the slab's highest filled one and its lowest empty one:

```
 average (electrostatic) potential at core
       1-125.4651       2-125.5214       3-126.7114       4-126.6951       5-126.6751
       6-126.6322       7-127.1741       8-127.2040       9-126.5910      10-127.4023
      11-127.1215      12-126.5851      13-127.7614      14-127.2145      15-127.1762
      16-127.6847      17-127.1383      18-127.2664      19-127.2046      20-127.3808
      21-127.2950      22-127.2326      23-127.1915      24-127.3044      25-127.3060
      26-127.1901      27-127.2334      28-127.2920      29-127.3797      30-127.2067
      31-127.2694      32-127.1384      33-127.6845      34-127.1765      35-127.2193
      36-127.7577      37-126.5884      38-127.1185      39-127.4047      40-126.5915
      41-127.2057      42-127.1753      43-126.6317      44-126.6759      45-126.6940
      46-126.7089      47-125.5201      48-125.4607      49-150.7679      50-150.8197
      51-151.7173      52-151.8429      53-151.8832      54-151.8690      55-151.8681
      56-151.8818      57-151.8460      58-151.7164      59-150.8201      60-150.7668
      61-106.8487      62-106.6449      63-106.6457      64-106.8458      65-123.8716
      66-123.6157      67-123.6175      68-123.8702

 spin component 1
 k-point     2 :       0.5000    0.0000    0.0000
  band No.  band energies     occupation 
    232      -3.7584      1.00000
    233      -3.7280      1.00000
    234      -3.6838      1.00000
    235      -0.8508      0.00000
    236       0.2870      0.00000
    237       0.3215      0.00000

 spin component 2
 k-point     1 :       0.0000    0.0000    0.0000
  band No.  band energies     occupation 
    232      -3.7602      1.00000
    233      -3.7381      1.00000
    234      -3.6985      1.00000
    235      -0.8603      0.00000
    236       0.2931      0.00000
    237       0.3242      0.00000
```

The potential at each atom's core, in eV, is compared with that at the same site of the crystal. The atoms marked as inner give the shift between the two zeros, and the others show how far the face's influence reaches.

| Atom | Height (Å) | In the slab | In the crystal | Shift | Inner |
| --- | --- | --- | --- | --- | --- |
| O 1 | −5.99 | −125.465 | −121.119 | −4.346 |  |
| O 2 | −5.79 | −125.521 | −121.121 | −4.400 |  |
| O 3 | −5.06 | −126.711 | −121.119 | −5.593 |  |
| O 4 | −4.87 | −126.695 | −121.201 | −5.494 |  |
| S 49 | −4.74 | −150.768 | −145.668 | −5.099 |  |
| S 50 | −4.70 | −150.820 | −145.669 | −5.151 |  |
| O 5 | −4.31 | −126.675 | −121.175 | −5.500 |  |
| O 6 | −4.21 | −126.632 | −121.121 | −5.511 |  |
| Ga 65 | −4.09 | −123.872 | −117.623 | −6.248 |  |
| Cr 61 | −4.03 | −106.849 | −100.718 | −6.131 |  |
| O 7 | −4.01 | −127.174 | −121.175 | −5.999 |  |
| O 8 | −3.90 | −127.204 | −121.121 | −6.083 |  |
| O 10 | −3.74 | −127.402 | −121.201 | −6.201 |  |
| O 11 | −3.72 | −127.121 | −121.118 | −6.003 |  |
| O 9 | −3.72 | −126.591 | −121.175 | −5.416 |  |
| O 12 | −3.48 | −126.585 | −121.201 | −5.384 |  |
| S 51 | −2.98 | −151.717 | −145.668 | −6.049 |  |
| S 52 | −2.96 | −151.843 | −145.668 | −6.174 |  |
| O 13 | −2.35 | −127.761 | −121.201 | −6.560 |  |
| O 14 | −2.32 | −127.215 | −121.118 | −6.096 |  |
| O 15 | −2.20 | −127.176 | −121.201 | −5.975 | yes |
| O 16 | −2.16 | −127.685 | −121.175 | −6.510 | yes |
| O 17 | −2.00 | −127.138 | −121.121 | −6.017 | yes |
| O 18 | −1.85 | −127.266 | −121.175 | −6.092 | yes |
| Cr 62 | −1.79 | −106.645 | −100.718 | −5.927 | yes |
| O 19 | −1.71 | −127.205 | −121.121 | −6.084 | yes |
| Ga 66 | −1.69 | −123.616 | −117.623 | −5.993 | yes |
| O 20 | −1.57 | −127.381 | −121.175 | −6.206 | yes |
| S 53 | −1.23 | −151.883 | −145.669 | −6.214 | yes |
| S 54 | −1.23 | −151.869 | −145.668 | −6.201 | yes |
| O 21 | −1.09 | −127.295 | −121.201 | −6.094 | yes |
| O 22 | −0.80 | −127.233 | −121.119 | −6.114 | yes |
| O 23 | −0.17 | −127.192 | −121.121 | −6.070 | yes |
| O 24 | −0.07 | −127.304 | −121.119 | −6.186 | yes |
| O 25 | 0.07 | −127.306 | −121.119 | −6.187 | yes |
| O 26 | 0.17 | −127.190 | −121.121 | −6.069 | yes |
| O 27 | 0.80 | −127.233 | −121.119 | −6.115 | yes |
| O 28 | 1.09 | −127.292 | −121.201 | −6.091 | yes |
| S 55 | 1.23 | −151.868 | −145.668 | −6.200 | yes |
| S 56 | 1.23 | −151.882 | −145.669 | −6.213 | yes |
| O 29 | 1.57 | −127.380 | −121.175 | −6.205 | yes |
| Ga 67 | 1.69 | −123.618 | −117.623 | −5.994 | yes |
| O 30 | 1.71 | −127.207 | −121.121 | −6.086 | yes |
| Cr 63 | 1.79 | −106.646 | −100.718 | −5.928 | yes |
| O 31 | 1.85 | −127.269 | −121.175 | −6.095 | yes |
| O 32 | 2.00 | −127.138 | −121.121 | −6.017 | yes |
| O 33 | 2.16 | −127.684 | −121.175 | −6.510 | yes |
| O 34 | 2.20 | −127.177 | −121.201 | −5.976 | yes |
| O 35 | 2.33 | −127.219 | −121.118 | −6.101 |  |
| O 36 | 2.35 | −127.758 | −121.201 | −6.557 |  |
| S 57 | 2.96 | −151.846 | −145.668 | −6.178 |  |
| S 58 | 2.98 | −151.716 | −145.668 | −6.048 |  |
| O 37 | 3.47 | −126.588 | −121.201 | −5.387 |  |
| O 40 | 3.72 | −126.591 | −121.175 | −5.417 |  |
| O 38 | 3.72 | −127.118 | −121.118 | −6.000 |  |
| O 39 | 3.74 | −127.405 | −121.201 | −6.204 |  |
| O 41 | 3.90 | −127.206 | −121.121 | −6.085 |  |
| O 42 | 4.01 | −127.175 | −121.175 | −6.001 |  |
| Cr 64 | 4.03 | −106.846 | −100.718 | −6.128 |  |
| Ga 68 | 4.09 | −123.870 | −117.623 | −6.247 |  |
| O 43 | 4.21 | −126.632 | −121.121 | −5.511 |  |
| O 44 | 4.33 | −126.676 | −121.175 | −5.501 |  |
| S 59 | 4.70 | −150.820 | −145.669 | −5.151 |  |
| S 60 | 4.75 | −150.767 | −145.668 | −5.098 |  |
| O 45 | 4.86 | −126.694 | −121.201 | −5.493 |  |
| O 46 | 5.06 | −126.709 | −121.119 | −5.590 |  |
| O 47 | 5.79 | −125.520 | −121.121 | −4.399 |  |
| O 48 | 5.99 | −125.461 | −121.119 | −4.342 |  |

The 28 inner atoms' mean shift is −6.120 eV, with a scatter of 0.139.

So the crystal's valence top lies at 1.840 + (−6.120) = −4.280 eV on the slab's zero. The ionisation energy is 4.918 − (−4.280) = 9.198 eV. The electron affinity is that less the gap, 9.198 − 4.369 = 4.829 eV.

To test the mesh, the slab's starting geometry is run on 2×2×1 and on 3×3×1. The cores' potentials and the planar averages, on each in turn:

```
 average (electrostatic) potential at core
       1-125.4337       2-125.4948       3-126.7062       4-126.6877       5-126.7084
       6-126.6945       7-127.2334       8-127.3054       9-126.6827      10-127.4944
      11-127.2104      12-126.6214      13-127.8682      14-127.3731      15-127.2697
      16-127.7819      17-127.2525      18-127.4022      19-127.3615      20-127.5275
      21-127.4339      22-127.4140      23-127.3738      24-127.4362      25-127.4367
      26-127.3718      27-127.4089      28-127.4345      29-127.5268      30-127.3627
      31-127.4079      32-127.2677      33-127.7789      34-127.2823      35-127.3716
      36-127.8633      37-126.6192      38-127.2281      39-127.4977      40-126.6835
      41-127.3115      42-127.2515      43-126.6880      44-126.7142      45-126.6963
      46-126.7044      47-125.4878      48-125.4215      49-150.8331      50-150.8535
      51-151.8276      52-151.9767      53-152.0405      54-151.9958      55-151.9962
      56-152.0368      57-151.9803      58-151.8411      59-150.8511      60-150.8280
      61-107.0001      62-106.8412      63-106.8418      64-107.0108      65-123.9436
      66-123.7949      67-123.8007      68-123.9419

−11.59 5.023; −10.09 5.022; −8.59 5.019; −7.09 4.929; −5.59 1.204; −4.09 −8.699; −2.59 −5.656; −1.09 −7.164; 0.41 −0.785; 1.91 −10.426; 3.41 −6.248; 4.91 −6.783; 6.41 3.612; 7.91 4.999; 9.41 5.001; 10.91 5.000

 average (electrostatic) potential at core
       1-125.4358       2-125.4969       3-126.7072       4-126.6885       5-126.7088
       6-126.6950       7-127.2329       8-127.3048       9-126.6828      10-127.4934
      11-127.2097      12-126.6213      13-127.8659      14-127.3715      15-127.2682
      16-127.7803      17-127.2513      18-127.4009      19-127.3595      20-127.5252
      21-127.4317      22-127.4116      23-127.3713      24-127.4336      25-127.4344
      26-127.3693      27-127.4060      28-127.4319      29-127.5241      30-127.3604
      31-127.4053      32-127.2652      33-127.7764      34-127.2797      35-127.3692
      36-127.8608      37-126.6161      38-127.2255      39-127.4952      40-126.6804
      41-127.3090      42-127.2490      43-126.6846      44-126.7109      45-126.6931
      46-126.7013      47-125.4841      48-125.4177      49-150.8355      50-150.8561
      51-151.8279      52-151.9770      53-152.0393      54-151.9951      55-151.9947
      56-152.0352      57-151.9788      58-151.8396      59-150.8492      60-150.8257
      61-107.0003      62-106.8403      63-106.8395      64-107.0080      65-123.9431
      66-123.7932      67-123.7971      68-123.9372

−11.59 5.008; −10.09 5.008; −8.59 5.008; −7.09 4.923; −5.59 1.202; −4.09 −8.699; −2.59 −5.655; −1.09 −7.163; 0.41 −0.784; 1.91 −10.424; 3.41 −6.245; 4.91 −6.780; 6.41 3.617; 7.91 5.008; 9.41 5.011; 10.91 5.011
```

The vacuum level less the inner cores' mean is 5.011 − (−129.210) = 134.221 eV on the first, and 5.010 − (−129.208) = 134.218 on the second.

At each point of the relaxation the driver returned the mean vacuum level and the held cores' mean potential, in eV.

| Point | Vacuum | Cores | Difference |
| --- | --- | --- | --- |
| 1 | 5.012 | −129.210 | 134.222 |
| 2 | 4.918 | −129.056 | 133.974 |
| 3 | 4.918 | −129.063 | 133.981 |
| 4 | 4.919 | −129.068 | 133.987 |
| 5 | 4.919 | −129.068 | 133.987 |

For both energies the error in eV is 0.139 for the inner cores' scatter, 0.007 for the last step of the relaxation and 0.003 for the mesh, which combine as √(0.139² + 0.007² + 0.003²) = 0.139. The slab's highest filled level lies 0.60 eV above the crystal's valence top. Within the atoms' spheres it is 91% O p and 8% Cr d, with 78% on the 44% of the atoms that lie within 2.5 Å of the outermost. The slab's lowest empty level lies 0.95 eV below the crystal's conduction bottom. Within the atoms' spheres it is 79% Cr d and 13% O p, with 88% on the 44% of the atoms that lie within 2.5 Å of the outermost.

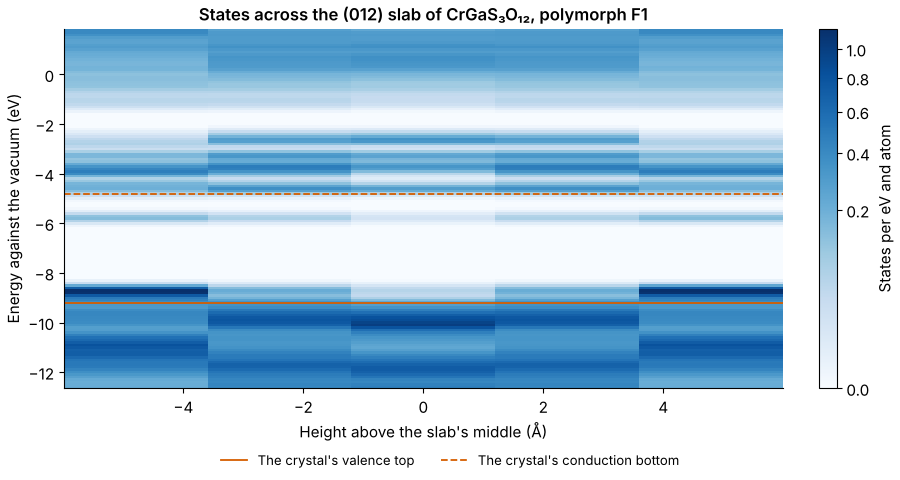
The density of states in slices across the (012) slab in r²SCAN+rVV10+U, counting only what lies within the atoms' spheres, with each atom shared between its two nearest slices. It comes from a 2×2×1 mesh with each level broadened by a Gaussian of 0.1 eV, so edges are blurred and a wide band can show false dips. The colour scale is stretched at its low end, so that faint states show.

These are the states per eV and atom near the edges, by slices of height in Å, for the upper half of the slab. Energies are in eV from the crystal's valence top.

| Energy | −1.2 to 1.2 | 1.2 to 3.6 | 3.6 to 6.0 |
| --- | --- | --- | --- |
| −2.40 | 0.593 | 0.618 | 0.506 |
| −2.20 | 0.463 | 0.498 | 0.620 |
| −2.00 | 0.335 | 0.452 | 0.705 |
| −1.80 | 0.241 | 0.344 | 0.758 |
| −1.60 | 0.280 | 0.327 | 0.724 |
| −1.40 | 0.336 | 0.340 | 0.556 |
| −1.20 | 0.466 | 0.342 | 0.353 |
| −1.00 | 0.805 | 0.519 | 0.283 |
| −0.80 | 0.949 | 0.762 | 0.390 |
| −0.60 | 0.817 | 0.759 | 0.405 |
| −0.40 | 0.573 | 0.607 | 0.416 |
| −0.20 | 0.349 | 0.389 | 0.314 |
| 0.00 | 0.236 | 0.350 | 0.388 |
| 0.20 | 0.072 | 0.176 | 0.481 |
| 0.40 | 0.049 | 0.188 | 1.116 |
| 0.60 | 0.042 | 0.145 | 0.726 |
| 0.80 | 0.002 | 0.008 | 0.036 |
| 1.00 | 0.000 | 0.000 | 0.000 |
| 3.00 | 0.000 | 0.000 | 0.000 |
| 3.20 | 0.001 | 0.005 | 0.010 |
| 3.40 | 0.017 | 0.073 | 0.148 |
| 3.60 | 0.005 | 0.020 | 0.040 |
| 3.80 | 0.000 | 0.000 | 0.000 |
| 4.00 | 0.000 | 0.000 | 0.000 |
| 4.20 | 0.001 | 0.002 | 0.004 |
| 4.40 | 0.069 | 0.100 | 0.070 |
| 4.60 | 0.290 | 0.374 | 0.198 |
| 4.80 | 0.062 | 0.128 | 0.177 |
| 5.00 | 0.006 | 0.030 | 0.064 |
| 5.20 | 0.053 | 0.205 | 0.388 |
| 5.40 | 0.285 | 0.469 | 0.432 |
| 5.60 | 0.248 | 0.345 | 0.225 |
| 5.80 | 0.173 | 0.222 | 0.115 |
| 6.00 | 0.229 | 0.297 | 0.166 |
| 6.20 | 0.019 | 0.030 | 0.029 |
| 6.40 | 0.149 | 0.140 | 0.069 |
| 6.60 | 0.352 | 0.291 | 0.045 |
| 6.80 | 0.107 | 0.090 | 0.010 |

## The hybrid's correction

A semilocal functional usually puts a crystal's filled levels too high and its gap too narrow. The effect of the hybrid HSE06 is found on a thin slab of 34 atoms cut on (001) and relaxed in PET-OMat, and on the crystal. Each is run in both functionals at one geometry, cutoff (500 eV) and mesh, so that those errors cancel. The slab gives the move of the valence top against the vacuum, and the crystal the change of the gap. The hybrid has no U.

The thin slab in r²SCAN+rVV10+U, with its cycles, its levels at the two edges and its planar average:

```
       N       E                     dE             d eps       ncg     rms          rms(c)
DAV:   1    -0.289811768695E+03   -0.28981E+03   -0.73776E+00  2085   0.207E+01    0.337E+00
DAV:   2    -0.289722176436E+03    0.89592E-01   -0.66187E-01  2280   0.817E+00    0.341E+00
DAV:   3    -0.289707534512E+03    0.14642E-01   -0.66545E-02  2400   0.218E+00    0.350E+00
DAV:   4    -0.289708624674E+03   -0.10902E-02   -0.74461E-03  2175   0.396E-01    0.341E+00
DAV:   5    -0.289696204660E+03    0.12420E-01   -0.21382E-02  2175   0.108E+00    0.181E+00
DAV:   6    -0.289677837284E+03    0.18367E-01   -0.91373E-02  2205   0.355E+00    0.132E+00
DAV:   7    -0.289680264171E+03   -0.24269E-02   -0.14262E-02  1965   0.553E-01    0.593E-01
DAV:   8    -0.289680439421E+03   -0.17525E-03   -0.13259E-03  2310   0.186E-01    0.340E-01
DAV:   9    -0.289680799909E+03   -0.36049E-03   -0.28012E-04  2040   0.117E-01    0.177E-01
DAV:  10    -0.289680439868E+03    0.36004E-03   -0.53286E-04  2280   0.177E-01    0.263E-01
DAV:  11    -0.289680773404E+03   -0.33354E-03   -0.63521E-05  1620   0.365E-02    0.129E-01
DAV:  12    -0.289681074583E+03   -0.30118E-03   -0.19742E-05  1425   0.458E-02    0.286E-02
DAV:  13    -0.289681243532E+03   -0.16895E-03   -0.12508E-05  1095   0.304E-02    0.746E-02
DAV:  14    -0.289681447970E+03   -0.20444E-03   -0.50123E-05  1545   0.402E-02    0.127E-01
DAV:  15    -0.289681444127E+03    0.38430E-05   -0.16823E-05  1245   0.290E-02
   1 F= -.28968144E+03 E0= -.28968144E+03  d E =-.204500E-46  mag=     0.0000

 spin component 1
 k-point     2 :       0.5000    0.0000    0.0000
  band No.  band energies     occupation 
    115      -5.2837      1.00000
    116      -5.2452      1.00000
    117      -5.2048      1.00000
    118      -1.1523      0.00000
    119      -1.1048      0.00000
    120      -0.1637      0.00000

−10.81 3.218; −10.31 3.217; −9.81 3.217; −9.31 3.216; −8.81 3.216; −8.31 3.216; −7.81 3.216; −7.31 3.216; −6.81 3.217; −6.31 3.218; −5.81 3.219; −5.31 3.217; −4.81 3.192; −4.31 3.003; −3.81 1.639; −3.31 −4.349; −2.81 −4.618; −2.31 −12.147; −1.81 −10.191; −1.31 −10.205; −0.81 −3.321; −0.31 −2.584; 0.19 −2.958; 0.69 −2.022; 1.19 −9.862; 1.69 −9.363; 2.19 −13.000; 2.69 −5.471; 3.19 −4.919; 3.69 0.646; 4.19 2.902; 4.69 3.188; 5.19 3.225; 5.69 3.228; 6.19 3.227; 6.69 3.225; 7.19 3.224; 7.69 3.222; 8.19 3.221; 8.69 3.220; 9.19 3.220; 9.69 3.219; 10.19 3.219; 10.69 3.219
```

The crystal in r²SCAN+rVV10+U:

```
       N       E                     dE             d eps       ncg     rms          rms(c)
DAV:   1    -0.296039324973E+03   -0.29604E+03   -0.70465E+00  8430   0.195E+01    0.314E+00
DAV:   2    -0.296012008579E+03    0.27316E-01   -0.50207E-01  8475   0.499E+00    0.319E+00
DAV:   3    -0.295993058822E+03    0.18950E-01   -0.98471E-02  9195   0.219E+00    0.288E+00
DAV:   4    -0.295990095771E+03    0.29631E-02   -0.17820E-02  8895   0.754E-01    0.193E+00
DAV:   5    -0.295984847463E+03    0.52483E-02   -0.37468E-02  7995   0.108E+00    0.310E-01
DAV:   6    -0.295985217460E+03   -0.37000E-03   -0.59744E-03  9015   0.735E-01    0.358E-01
DAV:   7    -0.295985251041E+03   -0.33581E-04   -0.49452E-04  8895   0.129E-01    0.393E-01
DAV:   8    -0.295985159889E+03    0.91152E-04   -0.14600E-04  8580   0.500E-02    0.377E-01
DAV:   9    -0.295984693914E+03    0.46597E-03   -0.21241E-04  9330   0.672E-02    0.130E-01
DAV:  10    -0.295984441194E+03    0.25272E-03   -0.66220E-05  7515   0.730E-02    0.487E-02
DAV:  11    -0.295984444066E+03   -0.28722E-05   -0.11018E-05  4905   0.221E-02
   1 F= -.29598444E+03 E0= -.29598444E+03  d E =-.279604E-35  mag=    -0.0000

 spin component 1
 k-point     8 :       0.3333    0.5000    0.5000
  band No.  band energies     occupation 
    115       1.6646      1.00000
    116       1.7102      1.00000
    117       1.8409      1.00000
    118       6.1997      0.00000
    119       6.2683      0.00000
    120       7.0917      0.00000

 spin component 1
 k-point     7 :       0.0000    0.5000    0.5000
  band No.  band energies     occupation 
    115       1.6392      1.00000
    116       1.7221      1.00000
    117       1.8401      1.00000
    118       6.1834      0.00000
    119       6.2805      0.00000
    120       7.0877      0.00000
```

The thin slab in HSE06, with its cycles, its levels at the two edges and its planar average:

```
       N       E                     dE             d eps       ncg     rms          rms(c)
DAV:   1    -0.285783399796E+03   -0.28578E+03   -0.94623E+00  2160   0.339E+01    0.453E+00
DAV:   2    -0.285790464961E+03   -0.70652E-02   -0.11309E+00  1980   0.106E+01    0.384E+00
DAV:   3    -0.285664343479E+03    0.12612E+00   -0.63228E-01  1920   0.134E+01    0.225E+00
DAV:   4    -0.285672086422E+03   -0.77429E-02   -0.10494E-01  1800   0.691E+00    0.176E+00
DAV:   5    -0.285664649124E+03    0.74373E-02   -0.69315E-02  1920   0.179E+00    0.702E-01
DAV:   6    -0.285661668418E+03    0.29807E-02   -0.40422E-02  1920   0.387E+00    0.427E-01
DAV:   7    -0.285662068922E+03   -0.40050E-03   -0.38599E-03  2250   0.425E-01    0.368E-01
DAV:   8    -0.285660760894E+03    0.13080E-02   -0.32304E-03  2040   0.998E-01    0.171E-01
DAV:   9    -0.285661265522E+03   -0.50463E-03   -0.27915E-03  2220   0.893E-01    0.101E-01
DAV:  10    -0.285661261631E+03    0.38910E-05   -0.19160E-04  1920   0.172E-01    0.766E-02
DAV:  11    -0.285661207264E+03    0.54367E-04   -0.10492E-04  2220   0.145E-01    0.469E-02
DAV:  12    -0.285661247155E+03   -0.39891E-04   -0.97992E-05  2220   0.117E-01    0.179E-02
DAV:  13    -0.285661281904E+03   -0.34749E-04   -0.55601E-05  2130   0.109E-01    0.149E-02
DAV:  14    -0.285661334055E+03   -0.52150E-04   -0.13419E-05  1560   0.580E-02    0.642E-03
DAV:  15    -0.285661360009E+03   -0.25954E-04   -0.18070E-05  1530   0.286E-02    0.889E-03
DAV:  16    -0.285661374765E+03   -0.14757E-04   -0.74110E-06  1200   0.281E-02    0.592E-03
DAV:  17    -0.285661393323E+03   -0.18558E-04   -0.48262E-06  1200   0.232E-02    0.444E-03
DAV:  18    -0.285661429983E+03   -0.36660E-04   -0.10783E-05  1530   0.148E-02    0.766E-03
DAV:  19    -0.285661437105E+03   -0.71222E-05   -0.10094E-06   960   0.952E-03    0.693E-03
DAV:  20    -0.285661445942E+03   -0.88364E-05   -0.11621E-06   960   0.175E-02    0.315E-03
DAV:  21    -0.285661454963E+03   -0.90210E-05   -0.57869E-06  1200   0.106E-02    0.311E-03
DAV:  22    -0.285661455932E+03   -0.96957E-06   -0.90505E-07   960   0.107E-02
   1 F= -.28566146E+03 E0= -.28566146E+03  d E =-.181159E-63  mag=    -0.0000

 spin component 1
 k-point     2 :       0.5000    0.0000    0.0000
  band No.  band energies     occupation 
    115      -6.1128      1.00000
    116      -6.0403      1.00000
    117      -6.0212      1.00000
    118      -0.9410      0.00000
    119      -0.8911      0.00000
    120      -0.0348      0.00000

−10.81 3.227; −10.31 3.226; −9.81 3.226; −9.31 3.225; −8.81 3.225; −8.31 3.224; −7.81 3.224; −7.31 3.223; −6.81 3.223; −6.31 3.222; −5.81 3.221; −5.31 3.217; −4.81 3.190; −4.31 2.997; −3.81 1.616; −3.31 −4.336; −2.81 −4.628; −2.31 −12.144; −1.81 −10.189; −1.31 −10.201; −0.81 −3.370; −0.31 −2.621; 0.19 −2.995; 0.69 −2.036; 1.19 −9.878; 1.69 −9.389; 2.19 −12.977; 2.69 −5.503; 3.19 −4.912; 3.69 0.645; 4.19 2.896; 4.69 3.185; 5.19 3.225; 5.69 3.231; 6.19 3.231; 6.69 3.231; 7.19 3.230; 7.69 3.230; 8.19 3.230; 8.69 3.229; 9.19 3.229; 9.69 3.228; 10.19 3.228; 10.69 3.228
```

The crystal in HSE06:

```
       N       E                     dE             d eps       ncg     rms          rms(c)
DAV:   1    -0.290847433941E+03   -0.29085E+03   -0.72092E+00  7680   0.318E+01    0.371E+00
DAV:   2    -0.290889772605E+03   -0.42339E-01   -0.12939E+00  9000   0.100E+01    0.406E+00
DAV:   3    -0.290816112620E+03    0.73660E-01   -0.15912E-01  9320   0.526E+00    0.338E+00
DAV:   4    -0.290805763525E+03    0.10349E-01   -0.29383E-02  7540   0.183E+00    0.215E+00
DAV:   5    -0.290777976168E+03    0.27787E-01   -0.57651E-02  8840   0.245E+00    0.493E-01
DAV:   6    -0.290779935030E+03   -0.19589E-02   -0.31197E-02  8560   0.289E+00    0.345E-01
DAV:   7    -0.290779360364E+03    0.57467E-03   -0.25059E-03  8920   0.605E-01    0.233E-01
DAV:   8    -0.290778723994E+03    0.63637E-03   -0.14694E-03  8700   0.616E-01    0.101E-01
DAV:   9    -0.290778765985E+03   -0.41991E-04   -0.70702E-04  9560   0.290E-01    0.416E-02
DAV:  10    -0.290778784109E+03   -0.18124E-04   -0.64399E-05  9560   0.754E-02    0.315E-02
DAV:  11    -0.290778775710E+03    0.83998E-05   -0.10402E-04  9160   0.133E-01    0.161E-02
DAV:  12    -0.290778779195E+03   -0.34853E-05   -0.50981E-05  8880   0.116E-01    0.208E-02
DAV:  13    -0.290778772885E+03    0.63097E-05   -0.96041E-06  5720   0.553E-02    0.119E-02
DAV:  14    -0.290778771478E+03    0.14069E-05   -0.66184E-06  5220   0.356E-02
   1 F= -.29077877E+03 E0= -.29077877E+03  d E =-.170805E-47  mag=     0.0000

 spin component 1
 k-point     8 :       0.3333    0.5000    0.5000
  band No.  band energies     occupation 
    115       0.9114      1.00000
    116       0.9702      1.00000
    117       1.1160      1.00000
    118       6.4708      0.00000
    119       6.5422      0.00000
    120       7.2619      0.00000

 spin component 1
 k-point     7 :       0.0000    0.5000    0.5000
  band No.  band energies     occupation 
    115       0.8841      1.00000
    116       0.9860      1.00000
    117       1.1159      1.00000
    118       6.4539      0.00000
    119       6.5549      0.00000
    120       7.2575      0.00000
```

| eV | r²SCAN+rVV10+U | HSE06 |
| --- | --- | --- |
| Slab (2×2×1): vacuum level | 3.218 | 3.227 |
| Slab: highest filled level | −5.205 | −6.021 |
| Slab: their difference | 8.423 | 9.248 |
| Crystal (3×2×2): highest filled level | 1.841 | 1.116 |
| Crystal: lowest empty level | 6.183 | 6.454 |
| Crystal: gap on that mesh | 4.342 | 5.338 |

HSE06 changes the ionisation energy by 9.248 − 8.423 = +0.825 eV, and the gap by +0.996 eV, to 5.36. The electron affinity therefore changes by −0.171 eV. These changes are applied to every face, which assumes that the thin slab's levels respond as the crystal's do. As a test, the thin slab's own gap goes from 4.053 to 5.080 eV, a change that differs from the crystal's by 0.031 eV. That is taken as the error of the shift, though it tests the gap and not the valence top alone.

## The alignment

| Face | Ionisation energy, r²SCAN+rVV10+U (eV) | Electron affinity (eV) | Ionisation energy, shifted by HSE06 (eV) | Electron affinity (eV) |
| --- | --- | --- | --- | --- |
| (012) | 9.20 | 4.83 | 10.02 | 4.66 |

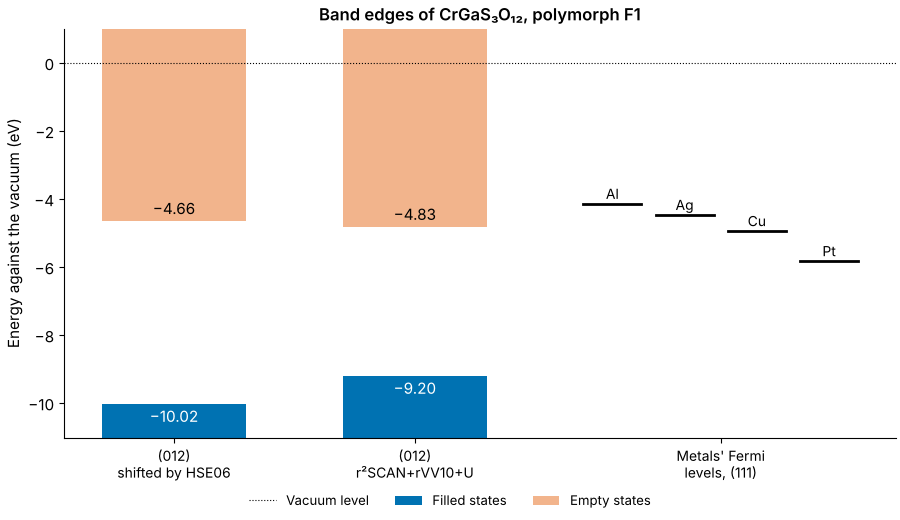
The band edges against the vacuum, face by face, beside the Fermi levels of metals as calculated in r²SCAN+rVV10.

In r²SCAN+rVV10+U the (012) slab has a filled level 0.60 eV above the valence top, with 78% of it on the outer 44% of the atoms and an empty level 0.95 eV below the conduction bottom, with 88% of it on the outer 44% of the atoms.

By the Schottky–Mott rule a metal of work function Φ has a barrier of Φ less the affinity for electrons, and of the ionisation energy less Φ for holes. A negative barrier means that carriers spill in. Real interfaces have states of their own, which draw the barriers toward a common value. The metals' work functions come from (111) slabs, calculated in r²SCAN+rVV10 by the same method. For each, the Fermi level and the planar average were:

```
Al, 9 layers, 20×20×1 mesh

 E-fermi :   4.0038     XC(G=0):  -7.6679     alpha+bet : -9.9940

−14.64 8.146; −13.14 8.146; −11.64 8.032; −10.14 3.371; −8.64 −3.695; −7.14 −11.490; −5.64 3.044; −4.14 −6.661; −2.64 −9.401; −1.14 3.188; 0.36 −9.142; 1.86 −6.858; 3.36 3.047; 4.86 −11.383; 6.36 −4.547; 7.86 2.814; 9.36 −13.411; 10.86 7.278; 12.36 8.130; 13.86 8.147; 15.36 8.145
```

So Al has 8.146 − (4.004) = 4.14 eV.

```
Ag, 9 layers, 20×20×1 mesh

 E-fermi :   3.0705     XC(G=0):  -8.9833     alpha+bet : -6.3007

−15.12 7.538; −13.62 7.537; −12.12 7.489; −10.62 5.384; −9.12 −10.134; −7.62 −4.396; −6.12 2.654; −4.62 −13.264; −3.12 0.235; −1.62 −0.237; −0.12 −13.071; 1.38 2.918; 2.88 −5.026; 4.38 −9.917; 5.88 3.656; 7.38 −9.875; 8.88 −4.741; 10.38 3.585; 11.88 7.450; 13.38 7.536; 14.88 7.538
```

So Ag has 7.538 − (3.070) = 4.47 eV.

```
Cu, 10 layers, 22×22×1 mesh

 E-fermi :   1.7365     XC(G=0):  -9.4817     alpha+bet : -7.3724

−14.81 6.679; −13.31 6.674; −11.81 6.627; −10.31 4.255; −8.81 −5.879; −7.31 −8.695; −5.81 −1.137; −4.31 0.255; −2.81 −7.567; −1.31 −7.301; 0.19 0.661; 1.69 −1.623; 3.19 −9.003; 4.69 −5.147; 6.19 1.355; 7.69 −3.765; 9.19 −9.046; 10.69 5.743; 12.19 6.656; 13.69 6.675; 15.19 6.680
```

So Cu has 6.679 − (1.736) = 4.94 eV.

```
Pt, 9 layers, 20×20×1 mesh

 E-fermi :   4.3449     XC(G=0): -10.1580     alpha+bet : -9.2344

−14.69 10.172; −13.19 10.170; −11.69 10.127; −10.19 6.765; −8.69 −10.223; −7.19 −10.721; −5.69 3.965; −4.19 −12.144; −2.69 −10.215; −1.19 3.995; 0.31 −12.902; 1.81 −9.117; 3.31 3.831; 4.81 −13.684; 6.31 −8.427; 7.81 4.113; 9.31 −14.334; 10.81 9.616; 12.31 10.164; 13.81 10.171; 15.31 10.172
```

So Pt has 10.172 − (4.345) = 5.83 eV.

The barriers are those on (012) in the HSE06-shifted levels, whose ionisation energy is 10.02 eV and affinity 4.66 eV.

| Metal | Φ on (111) (eV) | Barrier for electrons (eV) | Barrier for holes (eV) |
| --- | --- | --- | --- |
| Al | 4.14 | −0.52 | 5.88 |
| Ag | 4.47 | −0.19 | 5.55 |
| Cu | 4.94 | 0.29 | 5.08 |
| Pt | 5.83 | 1.17 | 4.20 |

## Other orderings of this polymorph

### F1-3

It stands for 45% of the weight at 300 K. For its crystal VASP printed:

```
 average (electrostatic) potential at core
       1-121.1792       2-121.1792       3-121.1747       4-121.0900       5-121.0897
       6-121.0905       7-121.1295       8-121.1270       9-121.1279      10-121.1805
      11-121.1884      12-121.1836      13-121.0508      14-121.0500      15-121.0530
      16-121.1348      17-121.1373      18-121.1361      19-121.1908      20-121.1966
      21-121.1933      22-121.1970      23-121.1958      24-121.1966      25-145.6936
      26-145.6946      27-145.6936      28-145.6317      29-145.6307      30-145.6319
      31-100.8681      32-100.7191      33-117.5054      34-117.6317

 spin component 1
 k-point     8 :      -0.3333    0.0000    0.3333
  band No.  band energies     occupation 
    118       1.7689      1.00000
    119       1.8359      1.00000
    120       1.9390      1.00000
    121       6.0449      0.00000
    122       6.0713      0.00000
    123       6.2280      0.00000

 spin component 1
 k-point     4 :       0.3333    0.3333    0.0000
  band No.  band energies     occupation 
    118       1.7869      1.00000
    119       1.8220      1.00000
    120       1.9184      1.00000
    121       6.0382      0.00000
    122       6.0749      0.00000
    123       6.2211      0.00000
```

On this mesh its valence top is 1.939 eV, and its gap is 4.099 eV.

#### The (110) face of F1-3

The slab has 68 atoms in 2 repeats of the crystal, and as cut is 11.9 Å thick. No thicker one was run in DFT.

This is VASP's electrostatic energy of an electron, averaged over planes, on the slab's own zero. Each pair is a height above the slab's middle in Å and the energy in eV.

```
−12.59 4.957; −12.09 4.957; −11.59 4.957; −11.09 4.957; −10.59 4.957; −10.09 4.956; −9.59 4.956; −9.09 4.956; −8.59 4.956; −8.09 4.954; −7.59 4.946; −7.09 4.892; −6.59 4.503; −6.09 2.290; −5.59 1.125; −5.09 −3.569; −4.59 −7.719; −4.09 −10.067; −3.59 −8.218; −3.09 −5.045; −2.59 −5.560; −2.09 −9.789; −1.59 −10.167; −1.09 −6.959; −0.59 −1.073; −0.09 −1.855; 0.41 −0.711; 0.91 −4.927; 1.41 −9.605; 1.91 −10.203; 2.41 −6.922; 2.91 −4.938; 3.41 −6.565; 3.91 −9.681; 4.41 −8.440; 4.91 −6.437; 5.41 0.385; 5.91 1.408; 6.41 3.936; 6.91 4.767; 7.41 4.873; 7.91 4.886; 8.41 4.888; 8.91 4.888; 9.41 4.888; 9.91 4.887; 10.41 4.887; 10.91 4.887; 11.41 4.887; 11.91 4.888; 12.41 4.888
```

The vacuum level, read 1.5 Å from the cell's edge, is 4.957 eV below the slab and 4.887 above it. It changes by 0.000 eV over the next 0.7 Å inward.

VASP printed the potential at each atom's core, and the levels at the k-points of the slab's highest filled one and its lowest empty one:

```
 average (electrostatic) potential at core
       1-125.3827       2-125.5435       3-126.7163       4-126.6262       5-126.6910
       6-126.5721       7-127.1657       8-127.1584       9-126.4829      10-127.3669
      11-127.0954      12-126.6100      13-127.7352      14-127.1123      15-127.1532
      16-127.7009      17-127.1977      18-127.2249      19-127.2960      20-127.3527
      21-127.2917      22-127.1396      23-127.1688      24-127.1449      25-127.3525
      26-127.3873      27-127.3632      28-127.2342      29-127.4059      30-127.2113
      31-127.3105      32-127.1149      33-127.6067      34-127.1601      35-127.2788
      36-127.7269      37-126.6363      38-127.0463      39-127.3711      40-126.6557
      41-127.3404      42-127.1505      43-126.8275      44-126.7551      45-126.7544
      46-126.6469      47-125.5351      48-125.5444      49-150.8136      50-150.7147
      51-151.7214      52-151.7876      53-151.8410      54-151.9119      55-151.9806
      56-151.8157      57-151.8941      58-151.6940      59-150.8426      60-150.8567
      61-106.8635      62-106.8049      63-106.6993      64-107.0266      65-123.8486
      66-123.4955      67-123.6860      68-123.7104

 spin component 1
 k-point     1 :       0.0000    0.0000    0.0000
  band No.  band energies     occupation 
    238      -3.7053      1.00000
    239      -3.6542      1.00000
    240      -3.6375      1.00000
    241      -1.0423      0.00000
    242      -0.8805      0.00000
    243       0.0934      0.00000

 spin component 1
 k-point     2 :       0.5000    0.0000    0.0000
  band No.  band energies     occupation 
    238      -3.7187      1.00000
    239      -3.6599      1.00000
    240      -3.6410      1.00000
    241      -1.0507      0.00000
    242      -0.8751      0.00000
    243       0.0727      0.00000
```

The potential at each atom's core, in eV, is compared with that at the same site of the crystal. The atoms marked as inner give the shift between the two zeros, and the others show how far the face's influence reaches.

| Atom | Height (Å) | In the slab | In the crystal | Shift | Inner |
| --- | --- | --- | --- | --- | --- |
| O 1 | −6.03 | −125.383 | −121.050 | −4.333 |  |
| O 2 | −5.76 | −125.543 | −121.197 | −4.347 |  |
| O 3 | −5.06 | −126.716 | −121.128 | −5.588 |  |
| O 4 | −4.89 | −126.626 | −121.179 | −5.447 |  |
| S 50 | −4.78 | −150.715 | −145.632 | −5.083 |  |
| S 49 | −4.68 | −150.814 | −145.695 | −5.119 |  |
| O 6 | −4.27 | −126.572 | −121.090 | −5.482 |  |
| O 5 | −4.27 | −126.691 | −121.188 | −5.503 |  |
| Ga 65 | −4.09 | −123.849 | −117.632 | −6.217 |  |
| Cr 61 | −4.03 | −106.864 | −100.719 | −6.144 |  |
| O 7 | −4.02 | −127.166 | −121.180 | −5.985 |  |
| O 8 | −3.90 | −127.158 | −121.090 | −6.069 |  |
| O 10 | −3.74 | −127.367 | −121.175 | −6.192 |  |
| O 9 | −3.73 | −126.483 | −121.137 | −5.346 |  |
| O 11 | −3.72 | −127.095 | −121.129 | −5.966 |  |
| O 12 | −3.47 | −126.610 | −121.191 | −5.419 |  |
| S 51 | −2.99 | −151.721 | −145.694 | −6.028 |  |
| S 52 | −2.96 | −151.788 | −145.631 | −6.157 |  |
| O 13 | −2.36 | −127.735 | −121.179 | −6.556 |  |
| O 14 | −2.33 | −127.112 | −121.051 | −6.062 |  |
| O 15 | −2.23 | −127.153 | −121.197 | −5.957 | yes |
| O 16 | −2.16 | −127.701 | −121.184 | −6.517 | yes |
| O 17 | −2.00 | −127.198 | −121.196 | −6.002 | yes |
| O 18 | −1.85 | −127.225 | −121.136 | −6.089 | yes |
| Ga 66 | −1.78 | −123.496 | −117.505 | −5.990 | yes |
| O 19 | −1.72 | −127.296 | −121.197 | −6.099 | yes |
| Cr 62 | −1.70 | −106.805 | −100.868 | −5.937 | yes |
| O 20 | −1.56 | −127.353 | −121.135 | −6.218 | yes |
| S 53 | −1.24 | −151.841 | −145.632 | −6.209 | yes |
| S 54 | −1.23 | −151.912 | −145.694 | −6.218 | yes |
| O 21 | −1.09 | −127.292 | −121.193 | −6.098 | yes |
| O 22 | −0.79 | −127.140 | −121.053 | −6.087 | yes |
| O 23 | −0.18 | −127.169 | −121.091 | −6.078 | yes |
| O 24 | −0.07 | −127.145 | −121.050 | −6.095 | yes |
| O 25 | 0.07 | −127.353 | −121.127 | −6.226 | yes |
| O 26 | 0.16 | −127.387 | −121.197 | −6.191 | yes |
| O 27 | 0.77 | −127.363 | −121.128 | −6.235 | yes |
| O 28 | 1.09 | −127.234 | −121.179 | −6.055 | yes |
| S 55 | 1.22 | −151.981 | −145.695 | −6.286 | yes |
| S 56 | 1.23 | −151.816 | −145.632 | −6.184 | yes |
| O 29 | 1.56 | −127.406 | −121.188 | −6.218 | yes |
| Ga 67 | 1.68 | −123.686 | −117.632 | −6.054 | yes |
| O 30 | 1.71 | −127.211 | −121.090 | −6.121 | yes |
| Cr 63 | 1.78 | −106.699 | −100.719 | −5.980 | yes |
| O 31 | 1.84 | −127.311 | −121.180 | −6.130 | yes |
| O 32 | 2.00 | −127.115 | −121.090 | −6.025 | yes |
| O 33 | 2.16 | −127.607 | −121.137 | −6.469 | yes |
| O 34 | 2.20 | −127.160 | −121.175 | −5.985 | yes |
| O 35 | 2.35 | −127.279 | −121.129 | −6.149 |  |
| O 36 | 2.36 | −127.727 | −121.191 | −6.536 |  |
| S 57 | 2.96 | −151.894 | −145.694 | −6.201 |  |
| S 58 | 2.98 | −151.694 | −145.631 | −6.063 |  |
| O 37 | 3.43 | −126.636 | −121.179 | −5.457 |  |
| O 38 | 3.70 | −127.046 | −121.051 | −5.996 |  |
| O 40 | 3.71 | −126.656 | −121.184 | −5.472 |  |
| O 39 | 3.73 | −127.371 | −121.197 | −6.174 |  |
| O 41 | 3.90 | −127.340 | −121.196 | −6.145 |  |
| Ga 68 | 4.00 | −123.710 | −117.505 | −6.205 |  |
| O 42 | 4.02 | −127.150 | −121.136 | −6.014 |  |
| Cr 64 | 4.13 | −107.027 | −100.868 | −6.159 |  |
| O 43 | 4.25 | −126.828 | −121.197 | −5.630 |  |
| O 44 | 4.58 | −126.755 | −121.135 | −5.620 |  |
| S 59 | 4.75 | −150.843 | −145.632 | −5.211 |  |
| S 60 | 4.75 | −150.857 | −145.694 | −5.163 |  |
| O 45 | 4.85 | −126.754 | −121.193 | −5.561 |  |
| O 46 | 5.04 | −126.647 | −121.053 | −5.594 |  |
| O 47 | 5.79 | −125.535 | −121.091 | −4.445 |  |
| O 48 | 6.00 | −125.544 | −121.127 | −4.417 |  |

The 28 inner atoms' mean shift is −6.134 eV, with a scatter of 0.136 about a slope that, if it went on, would drop 0.04 eV from the middle to a side.

So the crystal's valence top lies at 1.939 + (−6.134) = −4.195 eV on the slab's zero. The ionisation energy is 4.922 − (−4.195) = 9.117 eV, as the mean of 9.15 below and 9.08 above. The electron affinity is that less the gap, 9.117 − 4.099 = 5.018 eV.

At each point of the relaxation the driver returned the mean vacuum level and the held cores' mean potential, in eV.

| Point | Vacuum | Cores | Difference |
| --- | --- | --- | --- |
| 1 | 5.013 | −129.215 | 134.228 |
| 2 | 4.919 | −129.059 | 133.978 |
| 3 | 4.922 | −129.073 | 133.995 |
| 4 | 4.916 | −129.062 | 133.978 |
| 5 | 4.919 | −129.069 | 133.988 |
| 6 | 4.917 | −129.063 | 133.980 |
| 7 | 4.918 | −129.067 | 133.985 |
| 8 | 4.916 | −129.064 | 133.980 |

For both energies the error in eV is 0.136 for the inner cores' scatter, 0.041 for the field inside and 0.017 for the last step of the relaxation, which combine as √(0.136² + 0.041² + 0.017²) = 0.143. The slab's highest filled level lies 0.56 eV above the crystal's valence top. Within the atoms' spheres it is 87% O p and 12% Cr d, with 73% on the 44% of the atoms that lie within 2.5 Å of the outermost. The slab's lowest empty level lies 0.95 eV below the crystal's conduction bottom. Within the atoms' spheres it is 80% Cr d and 13% O p, with 90% on the 44% of the atoms that lie within 2.5 Å of the outermost.

These are the states per eV and atom near the edges, by slices of height in Å. Energies are in eV from the crystal's valence top.

| Energy | −6.0 to −3.6 | −3.6 to −1.2 | −1.2 to 1.2 | 1.2 to 3.6 | 3.6 to 6.0 |
| --- | --- | --- | --- | --- | --- |
| −2.44 | 0.521 | 0.637 | 0.598 | 0.524 | 0.593 |
| −2.24 | 0.602 | 0.520 | 0.464 | 0.530 | 0.713 |
| −2.04 | 0.686 | 0.402 | 0.293 | 0.429 | 0.761 |
| −1.84 | 0.809 | 0.348 | 0.219 | 0.311 | 0.733 |
| −1.64 | 0.720 | 0.322 | 0.253 | 0.314 | 0.552 |
| −1.44 | 0.518 | 0.353 | 0.405 | 0.341 | 0.432 |
| −1.24 | 0.391 | 0.467 | 0.640 | 0.444 | 0.395 |
| −1.04 | 0.338 | 0.597 | 0.879 | 0.660 | 0.351 |
| −0.84 | 0.418 | 0.707 | 0.842 | 0.705 | 0.331 |
| −0.64 | 0.416 | 0.673 | 0.711 | 0.646 | 0.356 |
| −0.44 | 0.336 | 0.498 | 0.516 | 0.568 | 0.416 |
| −0.24 | 0.335 | 0.411 | 0.315 | 0.395 | 0.413 |
| −0.04 | 0.367 | 0.295 | 0.199 | 0.293 | 0.390 |
| 0.16 | 0.521 | 0.176 | 0.079 | 0.179 | 0.742 |
| 0.36 | 1.080 | 0.192 | 0.060 | 0.197 | 1.139 |
| 0.56 | 0.682 | 0.141 | 0.028 | 0.052 | 0.305 |
| 0.76 | 0.041 | 0.009 | 0.001 | 0.001 | 0.005 |
| 0.96 | 0.000 | 0.000 | 0.000 | 0.000 | 0.000 |
| 2.76 | 0.000 | 0.000 | 0.000 | 0.000 | 0.000 |
| 2.96 | 0.000 | 0.000 | 0.001 | 0.011 | 0.027 |
| 3.16 | 0.039 | 0.020 | 0.009 | 0.072 | 0.173 |
| 3.36 | 0.148 | 0.074 | 0.010 | 0.009 | 0.020 |
| 3.56 | 0.010 | 0.005 | 0.001 | 0.000 | 0.000 |
| 3.76 | 0.000 | 0.000 | 0.000 | 0.000 | 0.000 |
| 3.96 | 0.000 | 0.001 | 0.000 | 0.002 | 0.006 |
| 4.16 | 0.020 | 0.091 | 0.057 | 0.053 | 0.122 |
| 4.36 | 0.121 | 0.324 | 0.271 | 0.262 | 0.162 |
| 4.56 | 0.196 | 0.118 | 0.127 | 0.267 | 0.191 |
| 4.76 | 0.124 | 0.064 | 0.018 | 0.051 | 0.096 |
| 4.96 | 0.179 | 0.127 | 0.053 | 0.151 | 0.309 |
| 5.16 | 0.342 | 0.300 | 0.151 | 0.195 | 0.216 |
| 5.36 | 0.354 | 0.424 | 0.296 | 0.382 | 0.268 |
| 5.56 | 0.233 | 0.323 | 0.239 | 0.331 | 0.314 |
| 5.76 | 0.150 | 0.280 | 0.263 | 0.326 | 0.177 |
| 5.96 | 0.110 | 0.065 | 0.070 | 0.129 | 0.041 |
| 6.16 | 0.036 | 0.021 | 0.031 | 0.058 | 0.046 |
| 6.36 | 0.041 | 0.071 | 0.187 | 0.254 | 0.042 |
| 6.56 | 0.033 | 0.280 | 0.246 | 0.173 | 0.025 |

Over the lowest such faces of the orderings F1-1 and F1-3, which stand for 97% of the weight at 300 K, the ionisation energy averages 9.98 eV with a spread of 0.04, and the affinity 4.75 eV with a spread of 0.09, with the same correction from HSE06 for each. The weighted means are (0.512 × 10.023 + 0.455 × 9.942)/0.967 = 9.985 and (0.512 × 4.658 + 0.455 × 4.847)/0.967 = 4.747 eV. The orderings also differ in spin order: the spins start opposed in F1-1, and parallel in F1-3. Their differences, and any mean or spread, include that effect.

## Wall times

VASP, r²SCAN+rVV10+U: the crystal of 34 atoms on a 3×3×3 mesh took 12 minutes on a machine with 16 CPU cores. VASP, HSE06 and r²SCAN+rVV10+U together: the crystal of 34 atoms on a 3×2×2 mesh took 75 minutes on a machine with 60 CPU cores. VASP, HSE06 and r²SCAN+rVV10+U together: the thin slab of 34 atoms on a 2×2×1 mesh took 58 minutes on a machine with 60 CPU cores.

## Result

On (012), the lowest of the faces that give band edges in DFT, the ionisation energy is 10.02 ± 0.14 eV and the electron affinity 4.66 ± 0.14 eV in the HSE06-shifted levels, with a gap of 5.36 eV. The error in eV is 0.139 for the inner cores' scatter, 0.007 for the last step of the relaxation, 0.003 for the mesh and 0.031 for the hybrid's shift, which combine as √(0.139² + 0.007² + 0.003² + 0.031²) = 0.143, and leaves out the functional's own. In r²SCAN+rVV10+U they are 9.20 and 4.83 eV.

By the Schottky–Mott rule, which ignores the interface's own states, the barrier for electrons from Al is none, and that for holes from Pt is 4.20 eV. Water's redox levels weren't simulated, so nothing is claimed about splitting it.

## Limits

The faces are clean and in vacuum. Water, adsorbates or another termination add dipoles, which would move these levels. Spin–orbit coupling is left out, and would move an edge that lies on a heavy element. An edge that lies in a shell with a U moves with that U, whose own error isn't in the bar, and multiplets are left out.
